# The melt: density, structure, diffusion, conductivity and viscosity: LiScAlPbBr9, polymorph F1

The nominal charges in LiScAlPbBr9 are Li +1, Sc +3, Al +3, Pb +2 and Br -1.

Classical molecular dynamics of the melt in a learned interatomic potential, with diffusion from mean squared displacements and viscosity from the Green–Kubo relation. A melt has no memory of a polymorph, so this holds for the composition. The box holds 234 atoms for 82 ps, so the melt cannot part into two liquids or lose a gas as a real one might, and diffusion in so small a box is somewhat too slow. The nuclei are classical, and the potential has no explicit electrons.

A box of 234 atoms was melted at 1400 K and drawn out into a cube. Copies were run at 1.05, 1.2 and 1.35 times 870 K, from which a slab of polymorph F1 showed signs of melting beside its melt in the runs on the crystal. The melting point may lie well below that. Each settled for 12 ps and was measured for 20 ps at zero pressure, and then ran for 50 ps at its mean volume with a weak thermostat. The time step was 2 fs.

A run is left out if it swelled to over 2.5 times the volume of the crystal at rest, as when something boils off, or if its volume drifted steadily by over 6% from the first three tenths of the measured stretch to the last three. So is any run hotter than one that swelled.

| T (K) | Volume over the crystal's | Drift (%) | Kept |
| --- | --- | --- | --- |
| 910 | 1.38 ± 0.03 | 4.8 | yes |
| 1040 | 1.43 ± 0.02 | -1.1 | yes |
| 1170 | 1.48 ± 0.06 | 8.3 | no |

At 910 K the volume still changed by over 3%, so the values there are rough.

## Density and heat capacity

The enthalpy is measured from the crystal at rest, whose volume is 30.58 Å³ per atom. Errors are from five blocks, and are doubled, since a melt's blocks are correlated. The density is 1.66054 × 77.324/V, where 77.324 is the mean atomic mass.

| T set (K) | T found (K) | Enthalpy (meV/atom) | V (Å³/atom) | Density (g/cm³) |
| --- | --- | --- | --- | --- |
| 910 | 911 | 343.3 ± 6.4 | 42.30 ± 0.93 | 3.035 ± 0.067 |
| 1040 | 1023 | 380.7 ± 8.3 | 43.71 ± 0.47 | 2.938 ± 0.031 |

A melt that is still settling, or boiling, shows a drift. These are successive tenths of each measured stretch, as the enthalpy and V.

| Tenth | 910 K | 1040 K |
| --- | --- | --- |
| 1 | 341.7, 41.39 | 385.6, 44.79 |
| 2 | 337.0, 41.63 | 407.1, 44.20 |
| 3 | 352.7, 42.02 | 387.1, 43.69 |
| 4 | 349.6, 41.86 | 373.7, 42.46 |
| 5 | 345.8, 41.25 | 374.0, 42.73 |
| 6 | 349.2, 41.88 | 384.5, 44.26 |
| 7 | 337.1, 41.93 | 373.4, 43.80 |
| 8 | 328.8, 42.96 | 374.2, 43.93 |
| 9 | 335.9, 44.21 | 366.6, 44.46 |
| 10 | 354.7, 43.88 | 381.1, 42.79 |

A straight line's slope is Σ (T − T̄) y / Σ (T − T̄)², with the temperatures found, and its error is from the points' errors or their scatter, whichever is larger. With y = ln V the expansion is 1.84/6272 = 293 ± 219 × 10⁻⁶/K, and with y the enthalpy the heat capacity is 2096/6272 = 0.3343 meV/K per atom, or 3.88 ± 1.08 k.

## Structure

g(r) is the density of one element's atoms at a distance r from another's, over their mean density. It was gathered in steps of 0.05 Å, and is printed in steps of 0.1 Å from the first that isn't empty.

At 910 K:

| r (Å) | Li–Li | Li–Al | Li–Sc | Li–Br | Li–Pb | Al–Al | Al–Sc | Al–Br | Al–Pb | Sc–Sc | Sc–Br | Sc–Pb | Br–Br | Br–Pb | Pb–Pb |
| --- | --- | --- | --- | --- | --- | --- | --- | --- | --- | --- | --- | --- | --- | --- | --- |
| 2.05 | 0 | 0 | 0 | 0.08 | 0 | 0 | 0 | 0.24 | 0 | 0 | 0 | 0 | 0 | 0 | 0 |
| 2.15 | 0 | 0 | 0 | 0.51 | 0 | 0 | 0 | 4.13 | 0 | 0 | 0 | 0 | 0 | 0 | 0 |
| 2.25 | 0 | 0 | 0 | 1.50 | 0 | 0 | 0 | 12.02 | 0 | 0 | 0.21 | 0 | 0 | 0 | 0 |
| 2.35 | 0 | 0 | 0 | 2.94 | 0 | 0 | 0 | 11.79 | 0 | 0 | 2.00 | 0 | 0 | 0 | 0 |
| 2.45 | 0.06 | 0 | 0 | 3.81 | 0 | 0 | 0 | 5.56 | 0 | 0 | 6.17 | 0 | 0 | 0.09 | 0 |
| 2.55 | 0 | 0 | 0 | 3.83 | 0 | 0 | 0 | 1.68 | 0 | 0 | 8.48 | 0 | 0 | 0.75 | 0 |
| 2.65 | 0.05 | 0.03 | 0 | 3.27 | 0 | 0 | 0 | 0.41 | 0 | 0 | 8.20 | 0 | 0 | 2.11 | 0 |
| 2.75 | 0 | 0.16 | 0.08 | 2.70 | 0 | 0 | 0 | 0.10 | 0 | 0 | 5.40 | 0 | 0 | 3.37 | 0 |
| 2.85 | 0.09 | 0.45 | 0.10 | 2.01 | 0 | 0 | 0 | 0.03 | 0 | 0 | 3.29 | 0 | 0 | 3.96 | 0 |
| 2.95 | 0.09 | 0.91 | 0.09 | 1.52 | 0.02 | 0 | 0.02 | 0.01 | 0 | 0 | 1.85 | 0 | 0.01 | 3.65 | 0 |
| 3.05 | 0.12 | 1.34 | 0.29 | 1.26 | 0.06 | 0 | 0.02 | 0.01 | 0 | 0 | 0.88 | 0 | 0.05 | 3.06 | 0 |
| 3.15 | 0.23 | 1.80 | 0.55 | 0.94 | 0.08 | 0 | 0.02 | 0.02 | 0.02 | 0.16 | 0.53 | 0 | 0.21 | 2.55 | 0 |
| 3.25 | 0.22 | 2.39 | 1.01 | 0.89 | 0.18 | 0 | 0.20 | 0.02 | 0.02 | 0.26 | 0.34 | 0.06 | 0.46 | 1.98 | 0 |
| 3.35 | 0.48 | 2.42 | 1.37 | 0.71 | 0.38 | 0 | 0.29 | 0.03 | 0.14 | 0.76 | 0.24 | 0.09 | 0.93 | 1.69 | 0 |
| 3.45 | 0.59 | 2.48 | 1.54 | 0.69 | 0.42 | 0 | 0.57 | 0.05 | 0.29 | 1.21 | 0.15 | 0.42 | 1.54 | 1.35 | 0.07 |
| 3.55 | 0.80 | 2.53 | 1.85 | 0.63 | 0.58 | 0.03 | 0.91 | 0.07 | 0.40 | 1.76 | 0.13 | 0.68 | 2.08 | 1.08 | 0.03 |
| 3.65 | 0.47 | 2.29 | 1.99 | 0.63 | 0.48 | 0 | 0.93 | 0.10 | 0.83 | 2.16 | 0.11 | 0.88 | 2.45 | 0.98 | 0.32 |
| 3.75 | 0.69 | 2.37 | 2.06 | 0.62 | 0.77 | 0.08 | 1.11 | 0.14 | 0.94 | 2.05 | 0.11 | 1.27 | 2.63 | 0.86 | 0.50 |
| 3.85 | 0.81 | 2.10 | 1.98 | 0.63 | 0.84 | 0.03 | 0.67 | 0.19 | 1.29 | 1.66 | 0.14 | 1.80 | 2.53 | 0.69 | 0.42 |
| 3.95 | 0.97 | 1.93 | 1.69 | 0.62 | 0.91 | 0.08 | 0.51 | 0.24 | 1.36 | 2.49 | 0.16 | 2.08 | 2.24 | 0.61 | 0.95 |
| 4.05 | 0.97 | 2.03 | 1.84 | 0.59 | 0.98 | 0.12 | 0.43 | 0.35 | 1.51 | 2.51 | 0.17 | 2.41 | 1.90 | 0.61 | 1.21 |
| 4.15 | 0.92 | 1.82 | 1.76 | 0.68 | 1.16 | 0 | 0.41 | 0.42 | 1.43 | 1.80 | 0.20 | 2.56 | 1.58 | 0.54 | 1.18 |
| 4.25 | 0.77 | 2.01 | 1.68 | 0.73 | 1.14 | 0.04 | 0.33 | 0.47 | 1.45 | 1.49 | 0.27 | 2.60 | 1.31 | 0.60 | 1.40 |
| 4.35 | 1.06 | 1.51 | 1.67 | 0.75 | 1.33 | 0.04 | 0.38 | 0.56 | 1.28 | 0.99 | 0.33 | 2.12 | 1.14 | 0.57 | 1.69 |
| 4.45 | 1.14 | 1.35 | 1.26 | 0.78 | 1.10 | 0.08 | 0.60 | 0.65 | 1.33 | 0.53 | 0.35 | 1.87 | 1.03 | 0.56 | 1.52 |
| 4.55 | 0.99 | 1.29 | 1.38 | 0.80 | 1.01 | 0.04 | 0.55 | 0.74 | 1.41 | 0.58 | 0.44 | 1.91 | 0.94 | 0.57 | 1.45 |
| 4.65 | 1.26 | 1.11 | 1.55 | 0.87 | 1.30 | 0 | 0.45 | 0.77 | 1.31 | 0.58 | 0.58 | 1.68 | 0.89 | 0.64 | 1.46 |
| 4.75 | 0.97 | 1.03 | 1.41 | 0.84 | 1.17 | 0.10 | 0.38 | 0.87 | 1.07 | 0.60 | 0.65 | 1.31 | 0.80 | 0.63 | 1.71 |
| 4.85 | 1.24 | 0.84 | 1.27 | 0.92 | 1.17 | 0.12 | 0.40 | 0.93 | 1.05 | 0.51 | 0.77 | 1.28 | 0.79 | 0.65 | 1.39 |
| 4.95 | 1.14 | 0.76 | 1.13 | 0.90 | 1.12 | 0.38 | 0.21 | 0.98 | 1.14 | 0.68 | 0.86 | 1.02 | 0.76 | 0.72 | 1.43 |
| 5.05 | 1.02 | 0.70 | 0.83 | 0.97 | 1.28 | 0.35 | 0.30 | 1.00 | 0.90 | 0.49 | 0.95 | 1.16 | 0.78 | 0.77 | 1.17 |
| 5.15 | 0.79 | 0.66 | 0.86 | 1.04 | 1.05 | 0.41 | 0.24 | 1.07 | 0.88 | 0.46 | 1.00 | 0.97 | 0.78 | 0.84 | 1.24 |
| 5.25 | 0.83 | 0.64 | 0.76 | 1.06 | 1.16 | 0.59 | 0.24 | 1.13 | 0.90 | 0.41 | 1.12 | 0.97 | 0.77 | 0.85 | 1.16 |
| 5.35 | 0.99 | 0.58 | 0.75 | 1.07 | 1.03 | 0.49 | 0.29 | 1.15 | 0.80 | 0.34 | 1.15 | 0.92 | 0.78 | 0.88 | 1.18 |
| 5.45 | 0.82 | 0.64 | 0.68 | 1.08 | 1.01 | 0.72 | 0.41 | 1.23 | 0.76 | 0.32 | 1.24 | 0.90 | 0.75 | 0.96 | 1.26 |
| 5.55 | 0.92 | 0.59 | 0.73 | 1.21 | 0.98 | 0.88 | 0.37 | 1.30 | 0.76 | 0.27 | 1.31 | 0.92 | 0.74 | 1.04 | 1.11 |
| 5.65 | 0.89 | 0.56 | 0.62 | 1.26 | 1.06 | 0.97 | 0.47 | 1.28 | 0.76 | 0.24 | 1.31 | 0.89 | 0.74 | 1.02 | 1.05 |
| 5.75 | 1.01 | 0.63 | 0.59 | 1.18 | 0.91 | 1.18 | 0.42 | 1.31 | 0.87 | 0.18 | 1.34 | 0.71 | 0.74 | 1.18 | 1.01 |
| 5.85 | 0.83 | 0.66 | 0.66 | 1.19 | 0.97 | 1.21 | 0.66 | 1.29 | 0.81 | 0.22 | 1.32 | 0.70 | 0.77 | 1.17 | 0.89 |
| 5.95 | 0.97 | 0.76 | 0.57 | 1.24 | 0.81 | 1.23 | 0.91 | 1.23 | 0.77 | 0.34 | 1.38 | 0.79 | 0.78 | 1.20 | 0.93 |

At 1040 K:

| r (Å) | Li–Li | Li–Al | Li–Sc | Li–Br | Li–Pb | Al–Al | Al–Sc | Al–Br | Al–Pb | Sc–Sc | Sc–Br | Sc–Pb | Br–Br | Br–Pb | Pb–Pb |
| --- | --- | --- | --- | --- | --- | --- | --- | --- | --- | --- | --- | --- | --- | --- | --- |
| 1.95 | 0 | 0 | 0 | 0.01 | 0 | 0 | 0 | 0 | 0 | 0 | 0 | 0 | 0 | 0 | 0 |
| 2.05 | 0 | 0 | 0 | 0.09 | 0 | 0 | 0 | 0.25 | 0 | 0 | 0 | 0 | 0 | 0 | 0 |
| 2.15 | 0 | 0 | 0 | 0.52 | 0 | 0 | 0 | 4.32 | 0 | 0 | 0.01 | 0 | 0 | 0 | 0 |
| 2.25 | 0 | 0 | 0 | 1.75 | 0 | 0 | 0 | 12.38 | 0 | 0 | 0.33 | 0 | 0 | 0 | 0 |
| 2.35 | 0 | 0 | 0 | 3.12 | 0 | 0 | 0 | 11.37 | 0 | 0 | 2.60 | 0 | 0 | 0.02 | 0 |
| 2.45 | 0 | 0 | 0 | 3.57 | 0 | 0 | 0 | 5.74 | 0 | 0 | 6.64 | 0 | 0 | 0.21 | 0 |
| 2.55 | 0 | 0 | 0 | 3.57 | 0 | 0 | 0 | 2.06 | 0 | 0 | 8.84 | 0 | 0 | 1.11 | 0 |
| 2.65 | 0 | 0.09 | 0 | 3.24 | 0 | 0 | 0 | 0.63 | 0 | 0 | 7.64 | 0 | 0 | 2.32 | 0 |
| 2.75 | 0.22 | 0.24 | 0.08 | 2.56 | 0 | 0 | 0 | 0.15 | 0 | 0 | 5.09 | 0 | 0 | 3.45 | 0 |
| 2.85 | 0.10 | 0.47 | 0.20 | 1.98 | 0.02 | 0 | 0 | 0.07 | 0 | 0 | 2.91 | 0 | 0.01 | 3.74 | 0 |
| 2.95 | 0.32 | 0.94 | 0.32 | 1.41 | 0.02 | 0 | 0 | 0.02 | 0 | 0 | 1.67 | 0 | 0.02 | 3.51 | 0 |
| 3.05 | 0.09 | 1.31 | 0.47 | 1.33 | 0.09 | 0 | 0 | 0.02 | 0 | 0 | 0.97 | 0 | 0.08 | 2.78 | 0 |
| 3.15 | 0.28 | 1.96 | 0.58 | 1.07 | 0.08 | 0 | 0 | 0.02 | 0.04 | 0.04 | 0.57 | 0.02 | 0.23 | 2.42 | 0 |
| 3.25 | 0.30 | 1.88 | 0.88 | 0.93 | 0.17 | 0 | 0.04 | 0.03 | 0.13 | 0.15 | 0.34 | 0.06 | 0.54 | 2.03 | 0 |
| 3.35 | 0.22 | 2.36 | 1.09 | 0.68 | 0.29 | 0 | 0.11 | 0.03 | 0.20 | 0.47 | 0.23 | 0.14 | 0.98 | 1.53 | 0.07 |
| 3.45 | 0.64 | 2.62 | 1.36 | 0.73 | 0.47 | 0.07 | 0.24 | 0.05 | 0.44 | 1.18 | 0.19 | 0.29 | 1.53 | 1.39 | 0 |
| 3.55 | 0.70 | 2.60 | 1.43 | 0.68 | 0.56 | 0.03 | 0.27 | 0.08 | 0.83 | 1.63 | 0.13 | 0.57 | 1.98 | 1.11 | 0.06 |
| 3.65 | 0.94 | 1.95 | 1.43 | 0.65 | 0.79 | 0.09 | 0.32 | 0.09 | 0.87 | 1.98 | 0.13 | 1.00 | 2.33 | 0.98 | 0.12 |
| 3.75 | 0.98 | 2.10 | 1.56 | 0.60 | 0.82 | 0.23 | 0.27 | 0.14 | 1.18 | 2.52 | 0.16 | 1.17 | 2.45 | 0.83 | 0.40 |
| 3.85 | 1.00 | 2.36 | 1.79 | 0.64 | 1.06 | 0.30 | 0.31 | 0.17 | 1.36 | 2.65 | 0.15 | 1.84 | 2.45 | 0.73 | 0.51 |
| 3.95 | 0.95 | 2.27 | 1.75 | 0.66 | 1.03 | 0.31 | 0.28 | 0.24 | 1.85 | 2.29 | 0.18 | 2.12 | 2.15 | 0.68 | 0.52 |
| 4.05 | 0.91 | 2.02 | 1.71 | 0.66 | 1.04 | 0.51 | 0.28 | 0.30 | 1.67 | 2.28 | 0.21 | 2.10 | 1.88 | 0.63 | 0.76 |
| 4.15 | 1.28 | 1.67 | 1.71 | 0.69 | 1.11 | 0.40 | 0.22 | 0.40 | 1.45 | 2.19 | 0.22 | 2.56 | 1.55 | 0.60 | 0.86 |
| 4.25 | 1.16 | 1.74 | 1.56 | 0.70 | 1.15 | 0.29 | 0.30 | 0.45 | 1.67 | 2.00 | 0.28 | 2.27 | 1.34 | 0.57 | 1.09 |
| 4.35 | 0.79 | 1.57 | 1.57 | 0.74 | 1.06 | 0.23 | 0.36 | 0.50 | 1.44 | 1.40 | 0.38 | 2.16 | 1.19 | 0.56 | 1.00 |
| 4.45 | 0.87 | 1.50 | 1.67 | 0.79 | 1.23 | 0.26 | 0.31 | 0.65 | 1.53 | 0.83 | 0.42 | 2.34 | 1.07 | 0.58 | 0.83 |
| 4.55 | 1.13 | 1.41 | 1.27 | 0.79 | 1.10 | 0.31 | 0.47 | 0.72 | 1.25 | 0.93 | 0.46 | 1.82 | 0.97 | 0.60 | 0.97 |
| 4.65 | 0.93 | 1.30 | 1.29 | 0.80 | 1.18 | 0.15 | 0.29 | 0.72 | 1.51 | 0.74 | 0.59 | 1.57 | 0.90 | 0.64 | 0.93 |
| 4.75 | 1.03 | 1.01 | 1.24 | 0.88 | 1.17 | 0.14 | 0.37 | 0.80 | 1.26 | 0.71 | 0.65 | 1.56 | 0.84 | 0.68 | 1.12 |
| 4.85 | 1.18 | 1.04 | 1.05 | 0.92 | 1.21 | 0.14 | 0.30 | 0.84 | 1.19 | 0.65 | 0.73 | 1.48 | 0.81 | 0.68 | 1.13 |
| 4.95 | 0.90 | 0.86 | 1.08 | 0.98 | 1.16 | 0.26 | 0.23 | 0.88 | 1.02 | 0.67 | 0.85 | 1.39 | 0.77 | 0.67 | 1.10 |
| 5.05 | 0.89 | 0.82 | 0.99 | 1.02 | 0.97 | 0.39 | 0.24 | 0.98 | 0.98 | 0.58 | 0.88 | 1.18 | 0.78 | 0.74 | 1.20 |
| 5.15 | 0.97 | 0.84 | 0.96 | 0.99 | 1.10 | 0.35 | 0.20 | 1.04 | 1.13 | 0.59 | 0.98 | 1.26 | 0.79 | 0.79 | 1.06 |
| 5.25 | 0.89 | 0.80 | 0.79 | 1.07 | 1.01 | 0.47 | 0.30 | 1.08 | 0.83 | 0.57 | 1.04 | 1.10 | 0.82 | 0.86 | 1.11 |
| 5.35 | 0.77 | 0.75 | 0.84 | 1.07 | 1.10 | 0.50 | 0.29 | 1.11 | 0.87 | 0.49 | 1.10 | 1.08 | 0.78 | 0.97 | 1.00 |
| 5.45 | 0.76 | 0.70 | 0.61 | 1.04 | 0.98 | 0.53 | 0.33 | 1.26 | 0.83 | 0.50 | 1.22 | 1.06 | 0.75 | 0.98 | 0.99 |
| 5.55 | 0.78 | 0.65 | 0.74 | 1.14 | 1.02 | 0.90 | 0.36 | 1.24 | 0.84 | 0.60 | 1.21 | 1.10 | 0.77 | 1.01 | 1.06 |
| 5.65 | 0.86 | 0.68 | 0.68 | 1.11 | 0.97 | 1.07 | 0.41 | 1.23 | 0.70 | 0.33 | 1.28 | 0.89 | 0.76 | 1.05 | 1.21 |
| 5.75 | 0.94 | 0.67 | 0.60 | 1.20 | 0.82 | 1.12 | 0.47 | 1.34 | 0.68 | 0.53 | 1.35 | 0.83 | 0.77 | 1.14 | 1.02 |
| 5.85 | 0.69 | 0.73 | 0.58 | 1.19 | 0.73 | 1.09 | 0.63 | 1.31 | 0.66 | 0.49 | 1.31 | 0.78 | 0.77 | 1.11 | 0.94 |
| 5.95 | 0.77 | 0.66 | 0.66 | 1.22 | 0.91 | 1.32 | 0.59 | 1.22 | 0.66 | 0.50 | 1.33 | 0.81 | 0.78 | 1.23 | 1.03 |

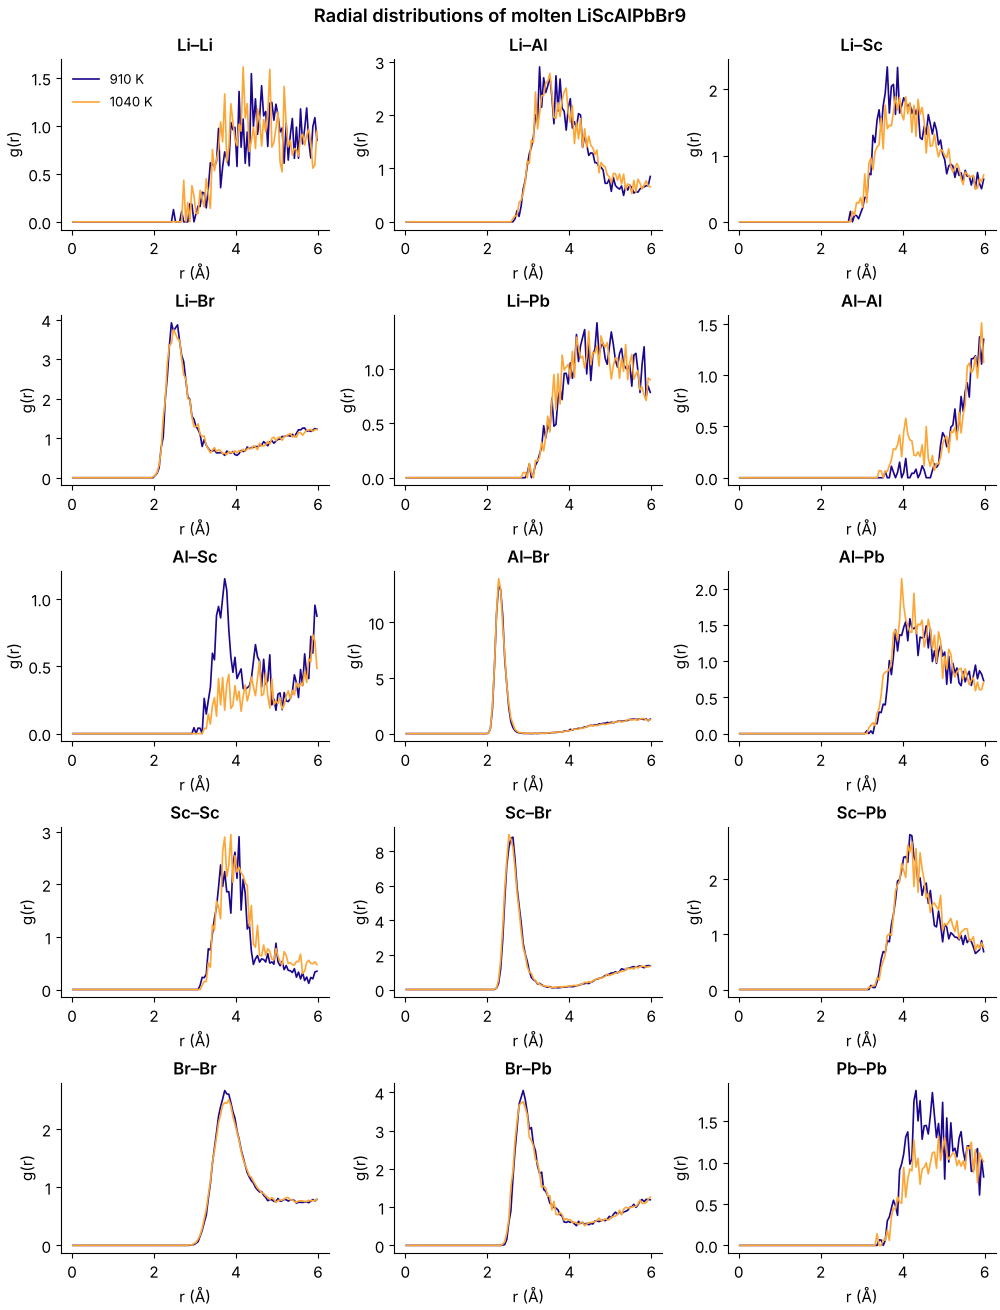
The radial distribution of each pair of elements in molten LiScAlPbBr9, at 910 and 1040 K.

The number of neighbours is the integral of 4πr²ρ g(r) out to the minimum after the first peak, on the finer steps. A peak under 0.8 doesn't count, and a pair is left out unless g(r), smoothed, then falls to under 1 and under 0.6 of the peak within the range gathered.

| T (K) | Pair | Peak (Å) | Height | Minimum (Å) | Of the second round the first | Of the first round the second |
| --- | --- | --- | --- | --- | --- | --- |
| 910 | Li–Al | 3.53 | 2.7 | 5.65 | 1.52 | 1.52 |
| 1040 | Li–Al | 3.53 | 2.8 | 5.55 | 1.50 | 1.50 |
| 1040 | Li–Sc | 3.83 | 1.9 | 5.85 | 1.41 | 1.41 |
| 910 | Li–Br | 2.43 | 3.9 | 4.00 | 4.89 | 0.54 |
| 1040 | Li–Br | 2.48 | 3.7 | 3.80 | 4.36 | 0.48 |
| 910 | Al–Sc | 3.73 | 1.1 | 5.00 | 0.35 | 0.35 |
| 910 | Al–Br | 2.27 | 13.3 | 3.10 | 4.00 | 0.44 |
| 1040 | Al–Br | 2.27 | 13.9 | 3.15 | 4.00 | 0.44 |
| 910 | Al–Pb | 4.17 | 1.6 | 5.45 | 1.00 | 1.00 |
| 910 | Sc–Sc | 4.08 | 2.9 | 5.80 | 1.01 | 1.01 |
| 1040 | Sc–Sc | 3.88 | 2.9 | 5.70 | 1.15 | 1.15 |
| 910 | Sc–Br | 2.62 | 8.8 | 3.70 | 5.55 | 0.62 |
| 1040 | Sc–Br | 2.53 | 9.0 | 3.65 | 5.36 | 0.60 |
| 910 | Sc–Pb | 4.17 | 2.8 | 5.80 | 1.57 | 1.57 |
| 910 | Br–Br | 3.73 | 2.7 | 5.60 | 11.35 | 11.35 |
| 1040 | Br–Br | 3.83 | 2.5 | 5.50 | 10.51 | 10.51 |
| 910 | Br–Pb | 2.88 | 4.0 | 4.50 | 0.75 | 6.79 |
| 1040 | Br–Pb | 2.88 | 3.8 | 4.40 | 0.70 | 6.34 |

## Diffusion

The mean squared displacement of Li, in Å²:

| Time (ps) | 910 K | 1040 K |
| --- | --- | --- |
| 0.1 | 1.23 | 1.44 |
| 0.2 | 2.21 | 2.70 |
| 0.3 | 3.02 | 3.71 |
| 0.4 | 3.74 | 4.61 |
| 0.7 | 5.79 | 7.21 |
| 1.2 | 8.91 | 11.30 |
| 1.9 | 12.68 | 16.65 |
| 3.1 | 18.70 | 25.23 |
| 5.0 | 27.57 | 37.70 |
| 7.5 | 38.61 | 54.13 |
| 10.0 | 49.79 | 71.07 |
| 12.5 | 58.17 | 86.77 |
| 15.0 | 68.15 | 99.33 |
| 17.5 | 72.37 | 117.01 |
| 20.0 | 82.74 | 128.04 |

The mean squared displacement of Al, in Å²:

| Time (ps) | 910 K | 1040 K |
| --- | --- | --- |
| 0.1 | 0.14 | 0.17 |
| 0.2 | 0.32 | 0.38 |
| 0.3 | 0.50 | 0.60 |
| 0.4 | 0.75 | 0.91 |
| 0.7 | 1.41 | 1.76 |
| 1.2 | 2.37 | 3.05 |
| 1.9 | 3.49 | 4.61 |
| 3.1 | 5.07 | 7.10 |
| 5.0 | 7.05 | 10.72 |
| 7.5 | 9.56 | 15.34 |
| 10.0 | 11.81 | 19.43 |
| 12.5 | 13.83 | 23.14 |
| 15.0 | 16.12 | 27.31 |
| 17.5 | 18.26 | 30.44 |
| 20.0 | 18.96 | 34.95 |

The mean squared displacement of Sc, in Å²:

| Time (ps) | 910 K | 1040 K |
| --- | --- | --- |
| 0.1 | 0.15 | 0.17 |
| 0.2 | 0.33 | 0.39 |
| 0.3 | 0.46 | 0.55 |
| 0.4 | 0.60 | 0.73 |
| 0.7 | 1.06 | 1.33 |
| 1.2 | 1.75 | 2.27 |
| 1.9 | 2.57 | 3.47 |
| 3.1 | 3.77 | 5.32 |
| 5.0 | 5.42 | 7.82 |
| 7.5 | 7.68 | 10.28 |
| 10.0 | 9.67 | 12.65 |
| 12.5 | 11.24 | 15.31 |
| 15.0 | 12.71 | 18.01 |
| 17.5 | 14.29 | 20.41 |
| 20.0 | 16.34 | 22.45 |

The mean squared displacement of Br, in Å²:

| Time (ps) | 910 K | 1040 K |
| --- | --- | --- |
| 0.1 | 0.21 | 0.25 |
| 0.2 | 0.56 | 0.65 |
| 0.3 | 0.89 | 1.05 |
| 0.4 | 1.23 | 1.48 |
| 0.7 | 2.20 | 2.74 |
| 1.2 | 3.57 | 4.60 |
| 1.9 | 5.16 | 6.91 |
| 3.1 | 7.45 | 10.39 |
| 5.0 | 10.49 | 14.97 |
| 7.5 | 14.10 | 20.11 |
| 10.0 | 17.30 | 24.61 |
| 12.5 | 19.97 | 29.24 |
| 15.0 | 22.45 | 33.89 |
| 17.5 | 25.06 | 37.44 |
| 20.0 | 27.13 | 41.59 |

The mean squared displacement of Pb, in Å²:

| Time (ps) | 910 K | 1040 K |
| --- | --- | --- |
| 0.1 | 0.10 | 0.11 |
| 0.2 | 0.30 | 0.34 |
| 0.3 | 0.56 | 0.63 |
| 0.4 | 0.82 | 0.93 |
| 0.7 | 1.56 | 1.82 |
| 1.2 | 2.68 | 3.25 |
| 1.9 | 4.10 | 5.08 |
| 3.1 | 6.35 | 8.06 |
| 5.0 | 9.29 | 12.04 |
| 7.5 | 12.83 | 16.32 |
| 10.0 | 16.04 | 21.19 |
| 12.5 | 18.49 | 26.53 |
| 15.0 | 21.39 | 31.13 |
| 17.5 | 24.54 | 35.73 |
| 20.0 | 27.37 | 40.26 |

D is a sixth of the slope between a tenth and four tenths of the run, with an error from resampling the atoms. The table has it in 10⁻⁵ cm²/s, which is a tenth of an Å²/ps.

| Element | 910 K | 1040 K |
| --- | --- | --- |
| Li | 5.99 ± 0.68 | 10.12 ± 1.18 |
| Al | 1.37 ± 0.24 | 2.64 ± 0.38 |
| Sc | 1.17 ± 0.21 | 1.65 ± 0.20 |
| Br | 1.83 ± 0.11 | 2.95 ± 0.17 |
| Pb | 1.98 ± 0.20 | 3.18 ± 0.51 |

## Ionic conductivity

If the ions moved independently with their nominal charges, σ would be Σ N q² D / (V kT), which is 16.02 S/cm when q is in e, D in Å²/ps, V in Å³ and kT in eV. At 910 K that is 16.02 × (18 × 1² × 0.5985 + 18 × 3² × 0.1367 + 18 × 3² × 0.1167 + 162 × 1² × 0.1833 + 18 × 2² × 0.1976)/(9898 × 0.0784) = 1.98 S/cm. Ions that are bound in a complex move together and carry less. So the second value uses the growth of the squared total dipole, Σ q r, between 1 and 3 ps, in the place of 6 t Σ N q² D. Its error is from five blocks.

| T (K) | Independent (S/cm) | Dipole's growth over 6 t V (e²/Å ps) | Together (S/cm) |
| --- | --- | --- | --- |
| 910 | 1.98 ± 0.12 | 2.63e-3 ± 9.08e-4 | 0.54 ± 0.19 |
| 1040 | 2.77 ± 0.15 | 3.52e-3 ± 7.62e-4 | 0.63 ± 0.14 |

## Viscosity

The viscosity is V/kT times the integral of a shear stress's correlation with itself. Five independent shear stresses were followed, each in two halves of the run, and the error is the standard error of those ten. The table has the integral in mPa s against its upper limit.

| Limit (ps) | 910 K | 1040 K |
| --- | --- | --- |
| 0.2 | 0.60 ± 0.04 | 0.44 ± 0.02 |
| 0.4 | 0.82 ± 0.06 | 0.59 ± 0.04 |
| 0.6 | 0.90 ± 0.06 | 0.56 ± 0.05 |
| 0.8 | 0.94 ± 0.06 | 0.58 ± 0.07 |
| 1.0 | 0.92 ± 0.07 | 0.64 ± 0.07 |
| 1.2 | 0.90 ± 0.08 | 0.68 ± 0.09 |
| 1.4 | 0.93 ± 0.11 | 0.72 ± 0.11 |
| 1.6 | 0.94 ± 0.12 | 0.75 ± 0.11 |
| 1.8 | 0.93 ± 0.14 | 0.75 ± 0.11 |
| 2.0 | 0.99 ± 0.16 | 0.77 ± 0.11 |
| 2.2 | 1.01 ± 0.16 | 0.77 ± 0.12 |
| 2.4 | 0.98 ± 0.19 | 0.79 ± 0.14 |
| 2.6 | 0.97 ± 0.21 | 0.84 ± 0.14 |
| 2.8 | 0.98 ± 0.21 | 0.82 ± 0.15 |
| 3.0 | 1.01 ± 0.21 | 0.83 ± 0.16 |
| 3.2 | 1.03 ± 0.22 | 0.85 ± 0.16 |
| 3.4 | 1.09 ± 0.23 | 0.84 ± 0.18 |
| 3.6 | 1.17 ± 0.23 | 0.81 ± 0.19 |
| 3.8 | 1.12 ± 0.25 | 0.81 ± 0.20 |
| 4.0 | 1.15 ± 0.25 | 0.84 ± 0.21 |

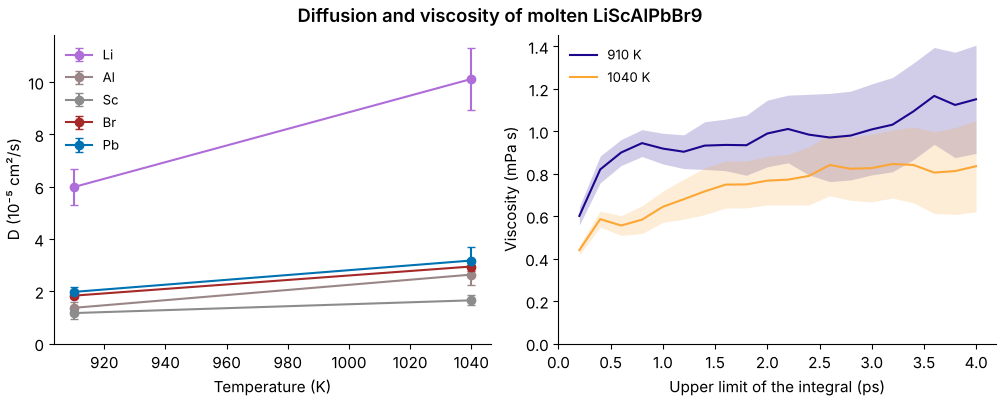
Each element's diffusion coefficient in molten LiScAlPbBr9 against temperature (left), and the Green–Kubo integral of its shear stress with its standard error (right). Its noise grows with the limit, so a viscosity is read from the first stretch that rises by under 15%, if there is one, and leaves out any later drift.

Noise grows with the limit, so the value taken is the mean over the first stretch, from 0.6, 1, 1.4 or 2 ps to twice that, in which the integral rises by under 15%. Half that stretch's change is added to its error in quadrature. Failing such a stretch the last is used, and gives only a lower limit if the rise is larger than the error. At 910 K it is 0.92 ± 0.07 mPa s, from 0.6 to 1.2 ps. At 1040 K it is 0.78 ± 0.14 mPa s, from 1.4 to 2.8 ps.
